# Band edges against the vacuum: Er3Al4O4F13, polymorph S1

The nominal charges in Er3Al4O4F13 are Er +3, Al +3, O -2 and F -1.

## Set-up

The slabs are cut from polymorph S1, as DFT relaxed it. The slabs are those of the surface energies, with the same indices.

A crystal's levels have no zero of their own, so a slab ties them to the vacuum. A thin slab's own levels are moved by its faces and by confinement, so the crystal's edges are carried into it instead, by the potential at the cores of the atoms in its middle. The ionisation energy runs from the valence top to the vacuum, and the electron affinity from the conduction bottom. Both depend on the face, through its dipole.

## The crystal

In r²SCAN+rVV10 on a 5×4×3 mesh, VASP printed the potential at each atom's core, and the levels at the k-points of the two edges:

```
 average (electrostatic) potential at core
       1-119.4742       2-119.2260       3-118.8622       4-119.0141       5-118.8387
       6-118.9332       7-118.3229       8-118.5650       9-119.4028      10-118.2776
      11-119.3192      12-118.8521      13-119.0809      14-119.0897      15-118.5820
      16-118.7714      17-119.4585      18 -78.4601      19 -78.2682      20 -78.2263
      21 -77.7940      22 -37.8542      23 -37.4956      24 -38.2208

 k-point     9 :       0.0000    0.5000    0.0000
  band No.  band energies     occupation 
     75       1.4478      2.00000
     76       1.7999      2.00000
     77       2.1092      2.00000
     78       8.8442      0.00000
     79       9.4723      0.00000
     80       9.4794      0.00000

 k-point     1 :       0.0000    0.0000    0.0000
  band No.  band energies     occupation 
     75       1.4861      2.00000
     76       1.7876      2.00000
     77       2.0901      2.00000
     78       8.4016      0.00000
     79       9.0521      0.00000
     80       9.5254      0.00000
```

The highest filled level is 2.109 eV and the lowest empty one 8.402, on the crystal's own zero. The band structure of this state, which has more k-points and is given with its DFT results, found its top 0.000 eV above the mesh's, so at 2.109 eV, and a gap of 6.292.

## The (001) face

The slab has 48 atoms in 2 repeats of the crystal, and as cut is 15.1 Å thick. No thicker one was run in DFT.

This is VASP's electrostatic energy of an electron, averaged over planes, on the slab's own zero. Each pair is a height above the slab's middle in Å and the energy in eV.

```
−14.69 5.696; −14.19 5.696; −13.69 5.696; −13.19 5.696; −12.69 5.697; −12.19 5.697; −11.69 5.697; −11.19 5.696; −10.69 5.696; −10.19 5.693; −9.69 5.679; −9.19 5.577; −8.69 4.679; −8.19 2.194; −7.69 1.276; −7.19 −4.100; −6.69 −8.138; −6.19 −8.104; −5.69 −4.914; −5.19 −7.278; −4.69 −7.285; −4.19 −0.641; −3.69 −3.411; −3.19 −7.526; −2.69 −6.016; −2.19 −3.359; −1.69 −4.049; −1.19 −6.035; −0.69 −5.622; −0.19 −2.911; 0.31 −3.992; 0.81 −6.748; 1.31 −6.232; 1.81 −6.325; 2.31 −4.072; 2.81 −7.018; 3.31 −4.466; 3.81 0.097; 4.31 −4.810; 4.81 −6.534; 5.31 −4.773; 5.81 −1.820; 6.31 −4.634; 6.81 −4.963; 7.31 −2.702; 7.81 0.354; 8.31 4.115; 8.81 4.769; 9.31 4.866; 9.81 4.883; 10.31 4.888; 10.81 4.891; 11.31 4.893; 11.81 4.895; 12.31 4.896; 12.81 4.897; 13.31 4.898; 13.81 4.898; 14.31 4.898; 14.81 4.898
```

The vacuum level, read 1.5 Å from the cell's edge, is 5.696 eV below the slab and 4.898 above it. It changes by 0.001 eV over the next 0.7 Å inward.

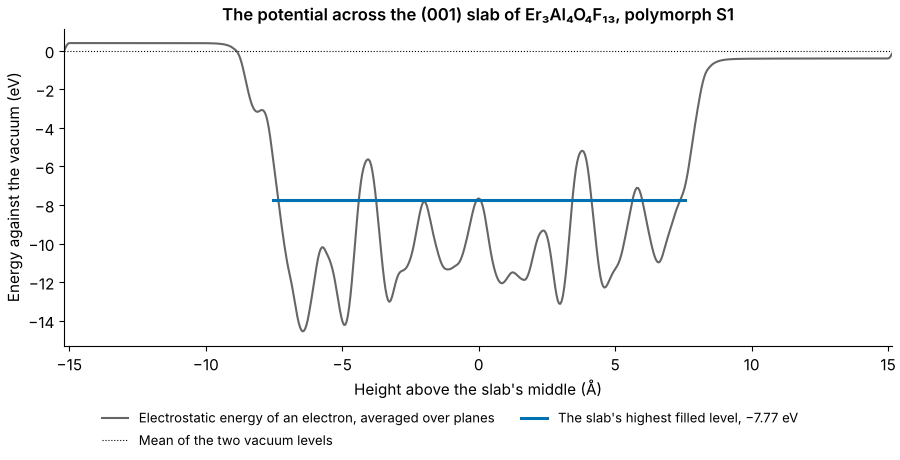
The potential across the (001) slab in r²SCAN+rVV10, with the slab's own highest filled level. The step at the cell's edge is the dipole correction.

VASP printed the potential at each atom's core, and the levels at the k-points of the slab's highest filled one and its lowest empty one:

```
 average (electrostatic) potential at core
       1-125.2239       2-124.7789       3-124.3420       4-124.5556       5-124.1903
       6-123.7261       7-123.4821       8-123.4565       9-122.1400      10-124.8628
      11-122.9750      12-124.0430      13-124.4058      14-124.1305      15-123.4317
      16-124.0574      17-124.1775      18-124.5667      19-123.3689      20-124.1359
      21-124.3217      22-123.7838      23-124.2950      24-123.3555      25-123.2683
      26-123.5137      27-123.7949      28-122.6523      29-123.5524      30-123.9356
      31-123.9892      32-121.2893      33-123.1495      34-122.6489      35 -83.2016
      36 -83.6954      37 -83.3681      38 -83.5295      39 -83.3099      40 -82.9612
      41 -82.3808      42 -82.8288      43 -43.0695      44 -43.0894      45 -43.3745
      46 -42.1634      47 -42.0337      48 -42.9513

 k-point     3 :       0.0000    0.5000    0.0000
  band No.  band energies     occupation 
    152      -3.0115      2.00000
    153      -2.7109      2.00000
    154      -2.4685      2.00000
    155       3.3823      0.00000
    156       3.6657      0.00000
    157       3.7083      0.00000

 k-point     1 :       0.0000    0.0000    0.0000
  band No.  band energies     occupation 
    152      -2.9441      2.00000
    153      -2.7581      2.00000
    154      -2.4770      2.00000
    155       2.8930      0.00000
    156       3.1257      0.00000
    157       3.7154      0.00000
```

The potential at each atom's core, in eV, is compared with that at the same site of the crystal. The atoms marked as inner give the shift between the two zeros, and the others show how far the face's influence reaches.

| Atom | Height (Å) | In the slab | In the crystal | Shift | Inner |
| --- | --- | --- | --- | --- | --- |
| F 9 | −8.23 | −122.140 | −118.852 | −3.288 |  |
| F 10 | −7.37 | −124.863 | −119.459 | −5.404 |  |
| Al 35 | −6.92 | −83.202 | −78.460 | −4.742 |  |
| F 11 | −6.84 | −122.975 | −118.565 | −4.410 |  |
| Al 36 | −6.39 | −83.695 | −78.226 | −5.469 |  |
| F 12 | −6.29 | −124.043 | −118.582 | −5.461 |  |
| O 1 | −6.29 | −125.224 | −119.474 | −5.750 |  |
| O 2 | −5.61 | −124.779 | −119.014 | −5.765 |  |
| Al 37 | −5.03 | −83.368 | −77.794 | −5.574 |  |
| F 13 | −4.89 | −124.406 | −118.933 | −5.473 |  |
| Er 43 | −4.89 | −43.069 | −37.496 | −5.574 |  |
| O 3 | −4.80 | −124.342 | −118.862 | −5.480 |  |
| O 4 | −3.49 | −124.556 | −119.226 | −5.330 |  |
| F 14 | −3.36 | −124.130 | −118.839 | −5.292 |  |
| Al 38 | −3.20 | −83.529 | −78.268 | −5.261 |  |
| F 15 | −3.09 | −123.432 | −118.323 | −5.109 |  |
| F 16 | −2.58 | −124.057 | −118.771 | −5.286 | yes |
| F 17 | −2.52 | −124.177 | −119.090 | −5.088 | yes |
| Er 44 | −1.75 | −43.089 | −37.854 | −5.235 | yes |
| F 18 | −1.42 | −124.567 | −119.403 | −5.164 | yes |
| Er 45 | −1.06 | −43.374 | −38.221 | −5.154 | yes |
| F 19 | −0.96 | −123.369 | −118.278 | −5.091 | yes |
| F 20 | −0.62 | −124.136 | −119.081 | −5.055 | yes |
| F 21 | −0.30 | −124.322 | −119.319 | −5.003 | yes |
| F 22 | 0.30 | −123.784 | −118.852 | −4.932 | yes |
| F 23 | 0.64 | −124.295 | −119.459 | −4.837 | yes |
| Al 39 | 0.77 | −83.310 | −78.460 | −4.850 | yes |
| F 24 | 1.00 | −123.356 | −118.565 | −4.791 | yes |
| Al 40 | 1.46 | −82.961 | −78.226 | −4.735 | yes |
| O 5 | 1.57 | −124.190 | −119.474 | −4.716 | yes |
| F 25 | 1.82 | −123.268 | −118.582 | −4.686 | yes |
| O 6 | 2.18 | −123.726 | −119.014 | −4.712 | yes |
| Al 41 | 2.82 | −82.381 | −77.794 | −4.587 | yes |
| O 7 | 3.01 | −123.482 | −118.862 | −4.620 |  |
| F 26 | 3.06 | −123.514 | −118.933 | −4.581 |  |
| Er 46 | 3.08 | −42.163 | −37.496 | −4.668 |  |
| O 8 | 4.38 | −123.457 | −119.226 | −4.231 |  |
| F 27 | 4.53 | −123.795 | −118.839 | −4.956 |  |
| Al 42 | 4.61 | −82.829 | −78.268 | −4.561 |  |
| F 28 | 4.83 | −122.652 | −118.323 | −4.329 |  |
| F 30 | 5.19 | −123.936 | −119.090 | −4.846 |  |
| F 29 | 5.30 | −123.552 | −118.771 | −4.781 |  |
| Er 47 | 6.26 | −42.034 | −37.854 | −4.180 |  |
| F 31 | 6.43 | −123.989 | −119.403 | −4.586 |  |
| Er 48 | 6.57 | −42.951 | −38.221 | −4.731 |  |
| F 32 | 6.83 | −121.289 | −118.278 | −3.012 |  |
| F 33 | 7.35 | −123.150 | −119.081 | −4.069 |  |
| F 34 | 7.73 | −122.649 | −119.319 | −3.330 |  |

The 17 inner atoms' mean shift is −4.936 eV, with a scatter of 0.055 about a slope that, if it went on, would drop 0.95 eV from the middle to a side.

No band edges are taken from this face, since its two sides differ, and its middle holds a field of about 0.1 V/Å, in a slab 15 Å thick. Its own highest filled level lies 8.16 and 7.37 eV under the vacuum below and above.

## The (1 −1 0) face

The slab has 72 atoms in 3 repeats of the crystal, and as cut is 11.2 Å thick. No thicker one was run in DFT.

This is VASP's electrostatic energy of an electron, averaged over planes, on the slab's own zero. Each pair is a height above the slab's middle in Å and the energy in eV.

```
−12.74 3.644; −12.24 3.645; −11.74 3.647; −11.24 3.648; −10.74 3.651; −10.24 3.653; −9.74 3.656; −9.24 3.658; −8.74 3.660; −8.24 3.661; −7.74 3.659; −7.24 3.648; −6.74 3.584; −6.24 3.163; −5.74 0.394; −5.24 −2.807; −4.74 −2.688; −4.24 −4.243; −3.74 −9.871; −3.24 −9.859; −2.74 −4.728; −2.24 −4.969; −1.74 −4.297; −1.24 −4.751; −0.74 −4.384; −0.24 −5.855; 0.26 −9.733; 0.76 −6.277; 1.26 −4.593; 1.76 −5.398; 2.26 −4.369; 2.76 −4.554; 3.26 −5.145; 3.76 −5.950; 4.26 −9.039; 4.76 −4.903; 5.26 −3.897; 5.76 0.530; 6.26 3.555; 6.76 3.386; 7.26 4.424; 7.76 4.979; 8.26 5.045; 8.76 5.057; 9.26 5.059; 9.76 5.060; 10.26 5.059; 10.76 5.058; 11.26 5.057; 11.76 5.055; 12.26 5.054; 12.76 5.053
```

The vacuum level, read 1.5 Å from the cell's edge, is 3.646 eV below the slab and 5.055 above it. It changes by 0.003 eV over the next 0.7 Å inward.

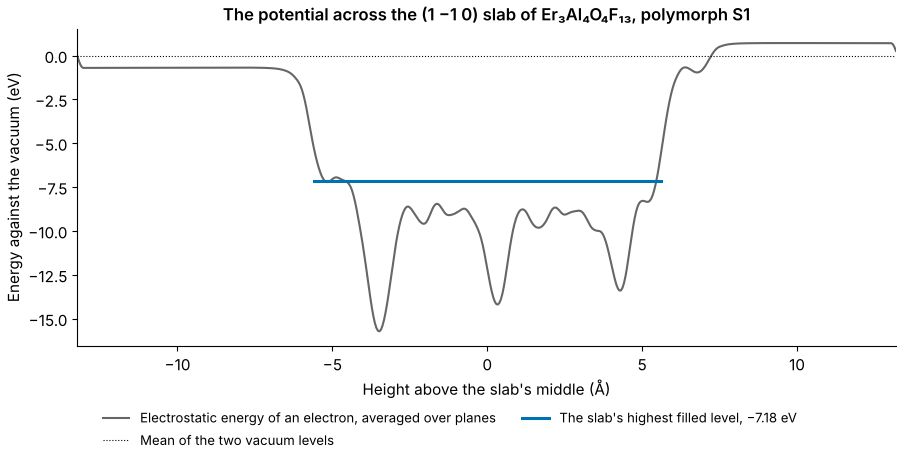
The potential across the (1 −1 0) slab in r²SCAN+rVV10, with the slab's own highest filled level. The step at the cell's edge is the dipole correction.

VASP printed the potential at each atom's core, and the levels at the k-points of the slab's highest filled one and its lowest empty one:

```
 average (electrostatic) potential at core
       1-124.6864       2-124.4839       3-124.9056       4-125.6004       5-124.9209
       6-124.5480       7-125.3326       8-124.5341       9-124.9230      10-124.5469
      11-125.2195      12-123.2740      13-122.8996      14-123.9383      15-124.1530
      16-123.2311      17-124.0792      18-123.6299      19-124.8318      20-124.6297
      21-124.1978      22-124.3083      23-124.1053      24-124.8291      25-124.8786
      26-124.1963      27-124.5795      28-123.5387      29-123.8440      30-125.0160
      31-125.5191      32-124.4416      33-124.9756      34-123.8516      35-124.7403
      36-124.1048      37-124.9322      38-124.3843      39-124.5768      40-124.9785
      41-124.3267      42-124.0681      43-124.8660      44-125.5301      45-124.5313
      46-124.1661      47-123.8838      48-124.7107      49-123.1328      50-123.9961
      51-122.2464      52 -83.7246      53 -83.8853      54 -83.7811      55 -84.3536
      56 -83.5946      57 -83.9548      58 -83.9939      59 -84.1863      60 -83.4555
      61 -83.7635      62 -84.0190      63 -82.7082      64 -43.9857      65 -43.6159
      66 -43.7820      67 -43.8409      68 -43.6334      69 -42.8419      70 -44.2570
      71 -43.3850      72 -42.6720

 k-point     4 :       0.5000    0.5000    0.0000
  band No.  band energies     occupation 
    229      -3.6672      2.00000
    230      -2.9386      2.00000
    231      -2.8290      2.00000
    232       2.4809      0.00000
    233       2.9749      0.00000
    234       3.0171      0.00000

 k-point     1 :       0.0000    0.0000    0.0000
  band No.  band energies     occupation 
    229      -3.6688      2.00000
    230      -2.9642      2.00000
    231      -2.8300      2.00000
    232       2.2312      0.00000
    233       2.5728      0.00000
    234       2.8701      0.00000
```

The potential at each atom's core, in eV, is compared with that at the same site of the crystal. The atoms marked as inner give the shift between the two zeros, and the others show how far the face's influence reaches.

| Atom | Height (Å) | In the slab | In the crystal | Shift | Inner |
| --- | --- | --- | --- | --- | --- |
| F 13 | −5.48 | −122.900 | −118.839 | −4.061 |  |
| F 16 | −5.45 | −123.231 | −118.582 | −4.649 |  |
| F 14 | −5.37 | −123.938 | −118.771 | −5.167 |  |
| Er 64 | −5.09 | −43.986 | −38.221 | −5.765 |  |
| F 17 | −4.98 | −124.079 | −119.081 | −4.998 |  |
| F 15 | −4.89 | −124.153 | −118.933 | −5.220 |  |
| F 18 | −4.38 | −123.630 | −119.459 | −4.171 |  |
| Er 66 | −4.25 | −43.782 | −37.496 | −6.286 |  |
| O 1 | −3.89 | −124.686 | −119.226 | −5.460 |  |
| O 2 | −3.79 | −124.484 | −118.862 | −5.622 |  |
| Al 53 | −3.66 | −83.885 | −78.268 | −5.617 |  |
| Er 65 | −3.60 | −43.616 | −37.854 | −5.762 |  |
| F 19 | −3.57 | −124.832 | −118.852 | −5.980 |  |
| Al 52 | −3.50 | −83.725 | −77.794 | −5.931 |  |
| F 20 | −3.43 | −124.630 | −119.403 | −5.227 |  |
| F 21 | −3.40 | −124.198 | −118.323 | −5.875 |  |
| F 22 | −3.37 | −124.308 | −119.090 | −5.219 |  |
| O 3 | −3.12 | −124.906 | −119.474 | −5.431 |  |
| Al 54 | −2.98 | −83.781 | −78.226 | −5.555 |  |
| F 23 | −2.73 | −124.105 | −118.565 | −5.540 |  |
| Al 55 | −2.26 | −84.354 | −78.460 | −5.894 |  |
| O 4 | −2.18 | −125.600 | −119.014 | −6.586 |  |
| F 25 | −2.09 | −124.879 | −118.278 | −6.601 | yes |
| F 24 | −2.06 | −124.829 | −119.319 | −5.510 |  |
| F 26 | −1.75 | −124.196 | −118.839 | −5.358 | yes |
| F 27 | −1.57 | −124.579 | −118.771 | −5.808 | yes |
| Er 67 | −1.34 | −43.841 | −38.221 | −5.620 | yes |
| F 28 | −1.26 | −123.539 | −118.933 | −4.606 | yes |
| F 29 | −1.24 | −123.844 | −118.582 | −5.262 | yes |
| F 30 | −1.15 | −125.016 | −119.081 | −5.935 | yes |
| Al 56 | −0.70 | −83.595 | −77.794 | −5.801 | yes |
| F 31 | −0.61 | −125.519 | −119.459 | −6.061 | yes |
| O 5 | −0.19 | −124.921 | −119.226 | −5.695 | yes |
| Er 68 | 0.11 | −43.633 | −37.854 | −5.779 | yes |
| F 32 | 0.16 | −124.442 | −118.852 | −5.590 | yes |
| O 6 | 0.19 | −124.548 | −118.862 | −5.686 | yes |
| Al 57 | 0.21 | −83.955 | −78.268 | −5.687 | yes |
| Er 69 | 0.24 | −42.842 | −37.496 | −5.346 | yes |
| F 33 | 0.38 | −124.976 | −119.403 | −5.573 | yes |
| F 34 | 0.40 | −123.852 | −118.323 | −5.529 | yes |
| F 35 | 0.41 | −124.740 | −119.090 | −5.651 | yes |
| O 7 | 0.66 | −125.333 | −119.474 | −5.858 | yes |
| Al 58 | 0.95 | −83.994 | −78.226 | −5.768 | yes |
| F 36 | 1.26 | −124.105 | −118.565 | −5.540 | yes |
| Al 59 | 1.53 | −84.186 | −78.460 | −5.726 | yes |
| F 37 | 1.67 | −124.932 | −119.319 | −5.613 | yes |
| O 8 | 1.69 | −124.534 | −119.014 | −5.520 | yes |
| F 38 | 1.75 | −124.384 | −118.278 | −6.107 | yes |
| F 39 | 2.09 | −124.577 | −118.839 | −5.738 | yes |
| F 40 | 2.20 | −124.978 | −118.771 | −6.207 |  |
| F 41 | 2.46 | −124.327 | −118.933 | −5.394 |  |
| Er 70 | 2.57 | −44.257 | −38.221 | −6.036 |  |
| F 43 | 2.61 | −124.866 | −119.081 | −5.785 |  |
| F 42 | 2.63 | −124.068 | −118.582 | −5.486 |  |
| Al 60 | 3.16 | −83.456 | −77.794 | −5.662 |  |
| F 44 | 3.21 | −125.530 | −119.459 | −6.072 |  |
| O 9 | 3.59 | −124.923 | −119.226 | −5.697 |  |
| Er 71 | 3.86 | −43.385 | −37.854 | −5.531 |  |
| Al 61 | 3.90 | −83.763 | −78.268 | −5.495 |  |
| F 47 | 4.11 | −123.884 | −118.323 | −5.561 |  |
| Er 72 | 4.16 | −42.672 | −37.496 | −5.176 |  |
| F 48 | 4.25 | −124.711 | −119.090 | −5.621 |  |
| F 45 | 4.27 | −124.531 | −118.852 | −5.679 |  |
| O 10 | 4.29 | −124.547 | −118.862 | −5.685 |  |
| F 46 | 4.46 | −124.166 | −119.403 | −4.763 |  |
| O 11 | 4.57 | −125.219 | −119.474 | −5.745 |  |
| Al 62 | 4.78 | −84.019 | −78.226 | −5.793 |  |
| O 12 | 5.20 | −123.274 | −119.014 | −4.260 |  |
| F 49 | 5.35 | −123.133 | −118.565 | −4.568 |  |
| Al 63 | 5.41 | −82.708 | −78.460 | −4.248 |  |
| F 50 | 5.44 | −123.996 | −119.319 | −4.677 |  |
| F 51 | 6.85 | −122.246 | −118.278 | −3.969 |  |

The 26 inner atoms' mean shift is −5.671 eV, with a scatter of 0.338 about a slope that, if it went on, would drop 0.03 eV from the middle to a side.

No band edges are taken from this face, since the inner cores' shifts scatter by 0.34 eV, so its middle isn't like the crystal. Its own highest filled level lies 6.47 and 7.88 eV under the vacuum below and above.

## The (101) face

The slab has 72 atoms in 3 repeats of the crystal, and as cut is 13.2 Å thick. No thicker one was run in DFT.

This is VASP's electrostatic energy of an electron, averaged over planes, on the slab's own zero. Each pair is a height above the slab's middle in Å and the energy in eV.

```
−13.73 7.285; −13.23 7.285; −12.73 7.285; −12.23 7.285; −11.73 7.285; −11.23 7.283; −10.73 7.281; −10.23 7.276; −9.73 7.269; −9.23 7.255; −8.73 7.198; −8.23 6.798; −7.73 5.235; −7.23 4.795; −6.73 0.245; −6.23 −0.220; −5.73 −3.313; −5.23 −3.457; −4.73 −3.164; −4.23 −3.047; −3.73 −1.938; −3.23 −5.578; −2.73 −3.727; −2.23 −4.038; −1.73 −5.318; −1.23 −5.756; −0.73 −5.872; −0.23 −2.938; 0.27 −3.728; 0.77 −3.771; 1.27 −7.422; 1.77 −6.468; 2.27 −6.553; 2.77 −8.686; 3.27 −7.503; 3.77 −8.433; 4.27 −6.316; 4.77 −5.892; 5.27 −5.897; 5.77 −7.376; 6.27 −4.733; 6.77 −2.790; 7.27 0.420; 7.77 2.224; 8.27 2.443; 8.77 2.472; 9.27 2.473; 9.77 2.470; 10.27 2.466; 10.77 2.462; 11.27 2.459; 11.77 2.457; 12.27 2.454; 12.77 2.453; 13.27 2.452; 13.77 2.451
```

The vacuum level, read 1.5 Å from the cell's edge, is 7.285 eV below the slab and 2.453 above it. It changes by 0.002 eV over the next 0.7 Å inward.

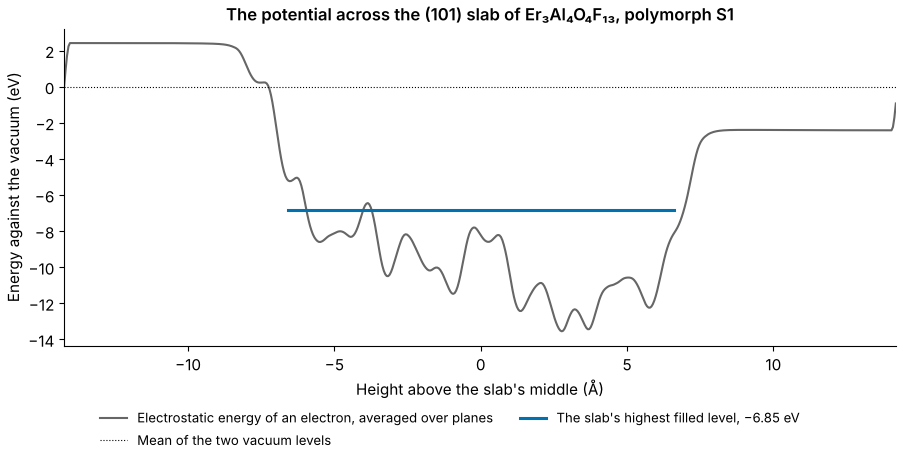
The potential across the (101) slab in r²SCAN+rVV10, with the slab's own highest filled level. The step at the cell's edge is the dipole correction.

VASP printed the potential at each atom's core, and the levels at the k-points of the slab's highest filled one and its lowest empty one:

```
 average (electrostatic) potential at core
       1-123.1814       2-123.5054       3-123.2666       4-123.0686       5-122.7381
       6-124.1984       7-124.1988       8-125.3108       9-125.6585      10-126.5196
      11-126.0235      12-125.5475      13-120.7411      14-120.3994      15-122.5852
      16-121.9049      17-121.4726      18-122.8651      19-122.6933      20-122.9729
      21-123.0983      22-123.3891      23-122.1194      24-122.8364      25-123.0490
      26-123.4729      27-122.8416      28-123.0120      29-123.4029      30-123.1288
      31-123.7456      32-124.7638      33-124.3063      34-125.5747      35-125.1166
      36-124.4428      37-125.2720      38-125.1361      39-126.0243      40-125.6204
      41-126.4631      42-125.6238      43-126.2890      44-125.7374      45-126.2105
      46-125.3901      47-125.3989      48-125.0951      49-125.6410      50-125.1558
      51-124.8779      52 -81.6089      53 -82.2657      54 -81.8233      55 -82.0017
      56 -82.4918      57 -82.1388      58 -82.7441      59 -83.8043      60 -85.2056
      61 -84.8963      62 -84.9122      63 -85.2190      64 -41.5304      65 -41.9010
      66 -42.5485      67 -43.6703      68 -43.7375      69 -44.6086      70 -44.8193
      71 -44.5808      72 -45.0066

 k-point     2 :       0.5000    0.0000    0.0000
  band No.  band energies     occupation 
    229      -2.4517      2.00000
    230      -2.1317      2.00000
    231      -1.9833      2.00000
    232       1.5728      0.00000
    233       1.9939      0.00000
    234       2.0663      0.00000

 k-point     1 :       0.0000    0.0000    0.0000
  band No.  band energies     occupation 
    229      -2.4024      2.00000
    230      -2.1222      2.00000
    231      -2.0497      2.00000
    232       1.1431      0.00000
    233       1.9821      0.00000
    234       2.0966      0.00000
```

The potential at each atom's core, in eV, is compared with that at the same site of the crystal. The atoms marked as inner give the shift between the two zeros, and the others show how far the face's influence reaches.

| Atom | Height (Å) | In the slab | In the crystal | Shift | Inner |
| --- | --- | --- | --- | --- | --- |
| F 13 | −7.72 | −120.741 | −119.319 | −1.422 |  |
| O 1 | −6.70 | −123.181 | −118.862 | −4.319 |  |
| F 14 | −6.70 | −120.399 | −119.090 | −1.310 |  |
| Al 52 | −6.50 | −81.609 | −78.226 | −3.383 |  |
| Al 53 | −5.79 | −82.266 | −77.794 | −4.472 |  |
| Al 54 | −5.71 | −81.823 | −78.268 | −3.555 |  |
| O 2 | −5.68 | −123.505 | −119.474 | −4.031 |  |
| F 15 | −5.63 | −122.585 | −118.933 | −3.652 |  |
| F 18 | −5.16 | −122.865 | −118.582 | −4.283 |  |
| F 16 | −5.15 | −121.905 | −118.278 | −3.627 |  |
| O 3 | −5.00 | −123.267 | −119.226 | −4.041 |  |
| F 17 | −4.81 | −121.473 | −118.852 | −2.621 |  |
| F 20 | −4.41 | −122.973 | −118.839 | −4.134 |  |
| Al 55 | −4.39 | −82.002 | −78.460 | −3.542 |  |
| F 19 | −4.36 | −122.693 | −119.403 | −3.290 |  |
| Er 65 | −3.62 | −41.901 | −37.496 | −4.405 |  |
| Er 64 | −3.50 | −41.530 | −37.854 | −3.676 |  |
| F 21 | −3.46 | −123.098 | −119.459 | −3.640 |  |
| F 23 | −3.19 | −122.119 | −118.323 | −3.796 |  |
| O 4 | −3.19 | −123.069 | −119.014 | −4.055 |  |
| F 22 | −3.07 | −123.389 | −119.081 | −4.308 |  |
| Er 66 | −2.70 | −42.548 | −38.221 | −4.328 |  |
| F 24 | −2.67 | −122.836 | −118.565 | −4.271 |  |
| F 25 | −2.41 | −123.049 | −118.771 | −4.278 |  |
| O 5 | −2.08 | −122.738 | −118.862 | −3.876 | yes |
| F 26 | −1.90 | −123.473 | −119.319 | −4.154 | yes |
| Al 56 | −1.81 | −82.492 | −78.226 | −4.266 | yes |
| F 27 | −1.50 | −122.842 | −119.090 | −3.752 | yes |
| Al 57 | −1.49 | −82.139 | −77.794 | −4.345 | yes |
| Al 58 | −1.06 | −82.744 | −78.268 | −4.476 | yes |
| O 6 | −1.05 | −124.198 | −119.474 | −4.724 | yes |
| F 28 | −0.97 | −123.012 | −118.933 | −4.079 | yes |
| F 29 | −0.82 | −123.403 | −118.278 | −5.125 | yes |
| F 30 | −0.76 | −123.129 | −118.852 | −4.277 | yes |
| O 7 | −0.62 | −124.199 | −119.226 | −4.973 | yes |
| F 31 | −0.27 | −123.746 | −118.582 | −5.164 | yes |
| Al 59 | 0.05 | −83.804 | −78.460 | −5.344 | yes |
| F 32 | 0.10 | −124.764 | −119.403 | −5.361 | yes |
| F 33 | 0.43 | −124.306 | −118.839 | −5.468 | yes |
| Er 67 | 0.95 | −43.670 | −37.854 | −5.816 | yes |
| F 34 | 1.05 | −125.575 | −119.459 | −6.116 | yes |
| F 35 | 1.21 | −125.117 | −119.081 | −6.036 | yes |
| O 8 | 1.32 | −125.311 | −119.014 | −6.297 | yes |
| Er 68 | 1.34 | −43.737 | −37.496 | −6.242 | yes |
| F 36 | 1.50 | −124.443 | −118.323 | −6.120 | yes |
| F 37 | 1.80 | −125.272 | −118.565 | −6.707 | yes |
| Er 69 | 1.96 | −44.609 | −38.221 | −6.388 | yes |
| F 38 | 2.08 | −125.136 | −118.771 | −6.365 | yes |
| O 9 | 2.56 | −125.659 | −118.862 | −6.796 |  |
| F 39 | 2.67 | −126.024 | −119.319 | −6.705 |  |
| Al 60 | 2.71 | −85.206 | −78.226 | −6.979 |  |
| Al 61 | 2.95 | −84.896 | −77.794 | −7.102 |  |
| F 40 | 3.05 | −125.620 | −119.090 | −6.531 |  |
| Al 62 | 3.51 | −84.912 | −78.268 | −6.644 |  |
| O 10 | 3.54 | −126.520 | −119.474 | −7.045 |  |
| F 41 | 3.60 | −126.463 | −118.933 | −7.530 |  |
| F 42 | 3.80 | −125.624 | −118.278 | −7.346 |  |
| F 43 | 3.83 | −126.289 | −118.852 | −7.437 |  |
| O 11 | 3.99 | −126.023 | −119.226 | −6.797 |  |
| F 44 | 4.37 | −125.737 | −118.582 | −7.155 |  |
| F 45 | 4.45 | −126.210 | −119.403 | −6.808 |  |
| Al 63 | 4.62 | −85.219 | −78.460 | −6.759 |  |
| F 46 | 5.08 | −125.390 | −118.839 | −6.551 |  |
| Er 70 | 5.48 | −44.819 | −37.854 | −6.965 |  |
| Er 71 | 5.65 | −44.581 | −37.496 | −7.085 |  |
| O 12 | 5.69 | −125.547 | −119.014 | −6.533 |  |
| F 47 | 5.75 | −125.399 | −119.459 | −5.940 |  |
| Er 72 | 5.84 | −45.007 | −38.221 | −6.786 |  |
| F 48 | 6.01 | −125.095 | −119.081 | −6.014 |  |
| F 49 | 6.37 | −125.641 | −118.323 | −7.318 |  |
| F 51 | 6.84 | −124.878 | −118.771 | −6.106 |  |
| F 50 | 6.97 | −125.156 | −118.565 | −6.591 |  |

The 24 inner atoms' mean shift is −5.228 eV, with a scatter of 0.235 about a slope that, if it went on, would drop 4.39 eV from the middle to a side.

No band edges are taken from this face, since its two sides differ, and its middle holds a field of about 0.7 V/Å, in a slab 13 Å thick. Its own highest filled level lies 9.27 and 4.44 eV under the vacuum below and above.

## Limits

The faces are clean and in vacuum. Water, adsorbates or another termination add dipoles, which would move these levels. Spin–orbit coupling is left out, and would move an edge that lies on a heavy element. The 4f shell of Er is frozen in the core, so its levels are missing, though they could lie in the gap and set an edge. (001) gives no band edges, since its two sides differ, and its middle holds a field of about 0.1 V/Å, in a slab 15 Å thick. (1 −1 0) gives no band edges, since the inner cores' shifts scatter by 0.34 eV, so its middle isn't like the crystal. (101) gives no band edges, since its two sides differ, and its middle holds a field of about 0.7 V/Å, in a slab 13 Å thick.
